# Field gradients at the nuclei: KAsPo3, polymorph S1

The nominal charges in KAsPo3 are K +1, As +5 and Po -2.

A nucleus with a spin above 1/2 isn't spherical, so its energy depends on its direction in the gradient of the electric field at its site. That gradient is a traceless tensor, zero at a cubic site, and comes mostly from the atom's own p and d electrons close to the nucleus. It is therefore a sensitive mark of how a site is bonded. Its principal values are ordered so that |Vxx| ≤ |Vyy| ≤ |Vzz|, and it is described by Vzz and the asymmetry η = |Vxx − Vyy|/|Vzz|. The sign of Vzz means little where η is near 1.

VASP finds the tensor from the all-electron density that the PAW method rebuilds inside each atom. The structures are held as they were relaxed in r²SCAN+rVV10, and the dispersion term, which hardly touches the density, is left out here. Each run is made in r²SCAN and again in LAK, a meta-GGA of another design, and the difference is the error bar. Each functional has its own zero of total energy, so the two energies can't be compared. The bar shows how far a value hangs on the functional, and leaves out the error of the structure, vibrations and spin–orbit coupling. Like atoms' values are averaged. A gradient under 0.005×10²¹ V/m² is within the numerical noise, and gets no η or coupling.

The coupling C_Q = eQVzz/h sets the levels of H = h C_Q [3Iz² − I(I + 1) + η(Ix² − Iy²)]/(4I(2I − 1)), whose transitions in no magnetic field are the lines of quadrupole resonance. Nuclear constants, which are inputs: ³⁹K, spin 3/2, Q = 60.3 mb; ⁷⁵As, spin 3/2, Q = 311 mb.

Polymorph S1 has the space group P-1 and 10 atoms in its cell. Taken as metals: KAsPo3, K2Po5, As, Po.

For reference, K2Po5, As and Po are relaxed in the same way and put through the same calculation. They made up the lowest mixture of competing phases at 0 K in the learned potential of the structure search. DFT may favour another mixture, so a sample that split could hold other phases, with other spectra.

## KAsPo3, polymorph S1

Within 0.02 Å its space group is P-1, and its cell of 10 atoms has these vectors in Å, which fix x, y and z: a₁ = (6.4600, 0.0013, -0.0572); a₂ = (1.6328, 6.4449, 0.0034); a₃ = (2.0113, 2.6969, 8.9210). Each atom's number in VASP's tables for this cell (a supercell has its own), its site and its fractional coordinates are:

```
  1 K1    0.79549 0.93824 0.73739
  2 K1    0.17741 0.09001 0.22208
  3 As1   0.30374 0.52745 0.45475
  4 As1   0.66924 0.50135 0.50424
  5 Po1   0.29635 0.10478 0.60074
  6 Po1   0.67677 0.92396 0.35839
  7 Po2   0.06152 0.37807 0.84606
  8 Po3   0.42055 0.57259 0.14950
  9 Po3   0.55284 0.45582 0.80930
 10 Po2   0.91125 0.65015 0.11300
```

| Site | Atoms in the cell | Neighbours (within 1.2 times either atom's nearest, as they are or scaled by covalent radii, with no atom but hydrogen between; a cation among anions lists only those) |
| --- | --- | --- |
| K1 | 2 | 8 Po at 3.51–4.21 Å |
| As1 | 2 | 2 Po at 2.71–2.79 Å; 1 Po at 3.65 Å |
| Po1 | 2 | 1 As at 2.71 Å; 2 Po at 3.30–3.32 Å; 3 K at 3.51–3.88 Å |
| Po2 | 2 | 4 Po at 3.27–3.44 Å; 2 K at 3.60 Å; 1 As at 3.65 Å; 1 K at 4.21 Å |
| Po3 | 2 | 1 As at 2.79 Å; 3 Po at 3.27–3.47 Å; 2 K at 3.64–3.72 Å |

The main run is in r²SCAN, on a 7×7×5 mesh of k-points. Its settings, its last cycles and its gradients are:

```
ENCUT = 600
LASPH = True
EDIFF = 2e-06
ISMEAR = 0
SIGMA = 0.1
METAGGA = R2SCAN
LEFG = True

       N       E                     dE             d eps       ncg     rms          rms(c)
DAV:   8    -0.405784926812E+03    0.22476E-05   -0.25714E-05 19696   0.137E-01    0.347E-03
DAV:   9    -0.405784928984E+03   -0.21720E-05   -0.20583E-05 18272   0.582E-02    0.126E-03
DAV:  10    -0.405784929976E+03   -0.99202E-06   -0.86887E-06 16456   0.222E-02
   1 F= -.40578493E+03 E0= -.40577693E+03  d E =-.160001E-01

Electric field gradients (V/A^2)
---------------------------------------------------------------------
 ion       V_xx      V_yy      V_zz      V_xy      V_xz      V_yz
---------------------------------------------------------------------
   1      -1.562    -2.204     3.767     3.119    -4.978     3.027
   2      -1.647    -2.172     3.819     3.108    -4.909     3.030
   3     -51.740    -6.698    58.438    78.611    -4.400   -32.587
   4     -51.645    -6.858    58.503    78.683    -4.152   -32.625
   5   -1066.548   862.018   204.530  -145.256  -711.808  -190.835
   6   -1066.325   862.747   203.578  -143.433  -710.680  -191.005
   7     768.332  -312.738  -455.594   -27.592  -162.799   937.210
   8     575.206 -1334.518   759.312   -83.929   -56.075   305.378
   9     575.701 -1334.506   758.806   -86.921   -54.124   302.897
  10     768.840  -311.927  -456.913   -24.793  -165.169   936.911
```

For an error bar it is repeated in LAK, on a 7×7×5 mesh of k-points. Its settings, its last cycles and its gradients are:

```
ENCUT = 600
LASPH = True
EDIFF = 2e-06
ISMEAR = 0
SIGMA = 0.1
METAGGA = LAK
LEFG = True

       N       E                     dE             d eps       ncg     rms          rms(c)
DAV:   9     0.349615482106E+03   -0.12266E-04   -0.55284E-05 19816   0.857E-02    0.383E-03
DAV:  10     0.349615481825E+03   -0.28133E-06   -0.20307E-05 18888   0.769E-02    0.335E-03
DAV:  11     0.349615480754E+03   -0.10703E-05   -0.67318E-06 15656   0.330E-02
   1 F= 0.34961548E+03 E0= 0.34962372E+03  d E =-.164826E-01

Electric field gradients (V/A^2)
---------------------------------------------------------------------
 ion       V_xx      V_yy      V_zz      V_xy      V_xz      V_yz
---------------------------------------------------------------------
   1      -1.525    -1.663     3.188     3.328    -4.558     2.625
   2      -1.608    -1.629     3.237     3.316    -4.487     2.625
   3     -46.581   -16.732    63.313    89.068    -0.331   -34.383
   4     -46.520   -16.867    63.387    89.137    -0.062   -34.473
   5   -1055.251   831.804   223.447  -132.553  -690.157  -216.003
   6   -1055.133   832.211   222.922  -130.839  -689.153  -215.827
   7     701.387  -261.062  -440.325    -8.764  -144.961   885.946
   8     524.319 -1271.102   746.784   -86.757   -50.370   265.966
   9     524.652 -1271.041   746.389   -89.541   -48.669   263.538
  10     702.087  -260.259  -441.829    -6.228  -147.337   885.897
```

At As1, atom 3 of the table, the tensor's principal values are 27.59, 85.02 and -112.61 V/Å². As 1 V/Å² is 10²⁰ V/m², Vzz = -11.261×10²¹ V/m², and η = |2.759 − (8.502)|/11.261 = 0.51. Its coupling is C_Q = eQVzz/h = 0.02418 × (311) × (-11.261) = -84.682 MHz.

| Site | Atoms | Vzz (10²¹ V/m²) | η |
| --- | --- | --- | --- |
| K1 | 2 | -0.777 ± 0.039 | 0.77 ± 0.14 |
| As1 | 2 | -11.261 ± 1.205 | 0.51 ± 0.09 |
| Po1 | 2 | -140.429 ± 2.845 | 0.30 ± 0.01 |
| Po2 | 2 | -132.915 ± 8.227 | 0.26 ± 0.04 |
| Po3 | 2 | -138.082 ± 7.200 | 0.19 ± 0.03 |

| Site | Nucleus | C_Q (MHz) | Lines with no applied or hyperfine field (MHz) |
| --- | --- | --- | --- |
| K1 | ³⁹K | -1.13 ± 0.06 | 0.62 |
| As1 | ⁷⁵As | -84.7 ± 9.1 | 44.1 |

## K2Po5, a competing phase

Within 0.02 Å its space group is Cmcm, and its cell of 14 atoms has these vectors in Å, which fix x, y and z: a₁ = (6.1818, -4.5459, 0.0100); a₂ = (6.1818, 4.5459, 0.0100); a₃ = (-0.0044, 0.0000, 10.0650). Each atom's number in VASP's tables for this cell (a supercell has its own), its site and its fractional coordinates are:

```
  1 K1    0.55554 0.55554 0.24997
  2 K1    0.44565 0.44565 0.75032
  3 K2    0.18637 0.18638 0.25018
  4 K2    0.81480 0.81480 0.74941
  5 Po1   0.86494 0.37642 0.96319
  6 Po1   0.62431 0.13643 0.03664
  7 Po1   0.86450 0.37728 0.53654
  8 Po1   0.62380 0.13661 0.46316
  9 Po1   0.13643 0.62431 0.03664
 10 Po1   0.37642 0.86494 0.96319
 11 Po1   0.13661 0.62380 0.46316
 12 Po1   0.37728 0.86450 0.53654
 13 Po2   0.87562 0.87562 0.25013
 14 Po2   0.12542 0.12542 0.74963
```

| Site | Atoms in the cell | Neighbours (within 1.2 times either atom's nearest, as they are or scaled by covalent radii, with no atom but hydrogen between; a cation among anions lists only those) |
| --- | --- | --- |
| K1 | 2 | 9 Po at 3.73–3.96 Å |
| K2 | 2 | 9 Po at 3.79–3.91 Å |
| Po1 | 8 | 3 Po at 3.06–3.30 Å; 4 K at 3.73–3.91 Å |
| Po2 | 2 | 4 Po at 3.17 Å; 2 K at 3.84–3.96 Å |

The main run is in r²SCAN, on a 6×6×4 mesh of k-points. Its settings, its last cycles and its gradients are:

```
ENCUT = 600
LASPH = True
EDIFF = 2.8e-06
ISMEAR = 0
SIGMA = 0.1
METAGGA = R2SCAN
LEFG = True

       N       E                     dE             d eps       ncg     rms          rms(c)
DAV:   7    -0.635014146001E+03   -0.78000E-06   -0.67568E-05 15424   0.948E-02    0.255E-02
DAV:   8    -0.635014149364E+03   -0.33634E-05   -0.55474E-06  7848   0.580E-02    0.486E-03
DAV:   9    -0.635014149518E+03   -0.15422E-06   -0.41047E-06  7192   0.203E-02
   1 F= -.63501415E+03 E0= -.63500720E+03  d E =-.138932E-01

Electric field gradients (V/A^2)
---------------------------------------------------------------------
 ion       V_xx      V_yy      V_zz      V_xy      V_xz      V_yz
---------------------------------------------------------------------
   1      -1.391     3.076    -1.685     0.000    -0.017     0.000
   2      -1.350     3.058    -1.709     0.000     0.015    -0.000
   3       3.086     3.026    -6.112     0.000    -0.034     0.000
   4       3.067     3.024    -6.091    -0.000    -0.019    -0.000
   5    1084.808  -517.573  -567.235    63.353  -218.836   530.765
   6    1083.132  -515.166  -567.966   -65.274  -219.128  -527.919
   7    1079.426  -510.889  -568.536    62.374   214.774  -527.831
   8    1078.106  -509.564  -568.542   -62.541   215.098   529.504
   9    1083.132  -515.166  -567.966    65.274  -219.128   527.919
  10    1084.808  -517.573  -567.235   -63.353  -218.836  -530.765
  11    1078.106  -509.564  -568.542    62.541   215.098  -529.504
  12    1079.426  -510.889  -568.536   -62.374   214.774   527.831
  13   -1856.001   923.854   932.148    -0.000    -1.017     0.000
  14   -1855.259   923.033   932.226     0.000    -2.391     0.000
```

For an error bar it is repeated in LAK, on a 6×6×4 mesh of k-points. Its settings, its last cycles and its gradients are:

```
ENCUT = 600
LASPH = True
EDIFF = 2.8e-06
ISMEAR = 0
SIGMA = 0.1
METAGGA = LAK
LEFG = True

       N       E                     dE             d eps       ncg     rms          rms(c)
DAV:   7     0.536835105956E+03   -0.42840E-04   -0.58473E-04 16208   0.187E-01    0.232E-02
DAV:   8     0.536835103990E+03   -0.19659E-05   -0.29560E-05 13864   0.845E-02    0.865E-03
DAV:   9     0.536835104602E+03    0.61221E-06   -0.18202E-05 11632   0.389E-02
   1 F= 0.53683510E+03 E0= 0.53684270E+03  d E =-.151892E-01

Electric field gradients (V/A^2)
---------------------------------------------------------------------
 ion       V_xx      V_yy      V_zz      V_xy      V_xz      V_yz
---------------------------------------------------------------------
   1      -2.101     3.242    -1.141     0.000    -0.019     0.000
   2      -2.063     3.226    -1.163    -0.000     0.006    -0.000
   3       2.436     2.908    -5.344     0.000    -0.039     0.000
   4       2.411     2.908    -5.319    -0.000    -0.023    -0.000
   5     993.557  -467.542  -526.014    62.165  -209.390   522.067
   6     992.095  -465.189  -526.906   -63.747  -209.682  -519.159
   7     987.285  -460.425  -526.860    61.048   204.396  -519.400
   8     985.994  -459.222  -526.773   -61.185   204.704   521.086
   9     992.095  -465.189  -526.906    63.747  -209.682   519.159
  10     993.557  -467.542  -526.014   -62.165  -209.390  -522.067
  11     985.994  -459.222  -526.773    61.185   204.704  -521.086
  12     987.285  -460.425  -526.860   -61.048   204.396   519.400
  13   -1705.522   848.881   856.641    -0.000    -0.800     0.000
  14   -1704.810   848.121   856.689    -0.000    -2.145     0.000
```

At K2, atom 3 of the table, the tensor's principal values are 3.02, 3.08 and -6.10 V/Å². As 1 V/Å² is 10²⁰ V/m², Vzz = -0.610×10²¹ V/m², and η = |0.302 − (0.308)|/0.610 = 0.01. Its coupling is C_Q = eQVzz/h = 0.02418 × (60.3) × (-0.610) = -0.890 MHz.

| Site | Atoms | Vzz (10²¹ V/m²) | η |
| --- | --- | --- | --- |
| K1 | 2 | +0.307 ± 0.017 | 0.11 ± 0.18 |
| K2 | 2 | -0.610 ± 0.077 | 0.01 ± 0.08 |
| Po1 | 8 | +110.945 ± 7.464 | 0.96 ± <0.01 |
| Po2 | 2 | -185.563 ± 15.046 | 0.00 ± <0.01 |

| Site | Nucleus | C_Q (MHz) | Lines with no applied or hyperfine field (MHz) |
| --- | --- | --- | --- |
| K1 | ³⁹K | +0.447 ± 0.024 | 0.224 |
| K2 | ³⁹K | -0.890 ± 0.112 | 0.445 |

## As, a competing phase

Within 0.02 Å its space group is C2/m, and its cell of 2 atoms has these vectors in Å, which fix x, y and z: a₁ = (3.2683, -1.8763, 0.0011); a₂ = (3.2683, 1.8763, 0.0011); a₃ = (1.0708, 1.8763, 3.5552). Each atom's number in VASP's tables for this cell (a supercell has its own), its site and its fractional coordinates are:

```
  1 As1   0.77352 0.95206 0.82145
  2 As1   0.22648 0.04794 0.17855
```

| Site | Atoms in the cell | Neighbours (within 1.2 times either atom's nearest, as they are or scaled by covalent radii, with no atom but hydrogen between; a cation among anions lists only those) |
| --- | --- | --- |
| As1 | 2 | 3 As at 2.51–2.52 Å |

The main run is in r²SCAN, on a 13×15×12 mesh of k-points. Its settings, its last cycles and its gradients are:

```
ENCUT = 600
LASPH = True
EDIFF = 4e-07
ISMEAR = 0
SIGMA = 0.1
METAGGA = R2SCAN
LEFG = True

       N       E                     dE             d eps       ncg     rms          rms(c)
DAV:   6    -0.294459527130E+02    0.60071E-06   -0.38596E-06 61794   0.291E-02    0.234E-03
DAV:   7    -0.294459517804E+02    0.93257E-06   -0.29516E-07 44212   0.105E-02    0.337E-04
DAV:   8    -0.294459518515E+02   -0.71083E-07   -0.81185E-08 31810   0.398E-03
   1 F= -.29445952E+02 E0= -.29445613E+02  d E =-.677172E-03

Electric field gradients (V/A^2)
---------------------------------------------------------------------
 ion       V_xx      V_yy      V_zz      V_xy      V_xz      V_yz
---------------------------------------------------------------------
   1      33.383    31.339   -64.722     0.001    -0.326    -0.003
   2      33.383    31.339   -64.722     0.001    -0.326    -0.003
```

For an error bar it is repeated in LAK, on a 13×15×12 mesh of k-points. Its settings, its last cycles and its gradients are:

```
ENCUT = 600
LASPH = True
EDIFF = 4e-07
ISMEAR = 0
SIGMA = 0.1
METAGGA = LAK
LEFG = True

       N       E                     dE             d eps       ncg     rms          rms(c)
DAV:   9     0.263387877475E+02   -0.17726E-05   -0.79599E-08 31750   0.267E-03    0.204E-04
DAV:  10     0.263387873416E+02   -0.40593E-06   -0.22707E-08 28594   0.161E-03    0.857E-05
DAV:  11     0.263387874157E+02    0.74149E-07   -0.46708E-09 27646   0.794E-04
   1 F= 0.26338787E+02 E0= 0.26339043E+02  d E =-.511389E-03

Electric field gradients (V/A^2)
---------------------------------------------------------------------
 ion       V_xx      V_yy      V_zz      V_xy      V_xz      V_yz
---------------------------------------------------------------------
   1      43.562    41.829   -85.391     0.001    -0.015    -0.003
   2      43.562    41.829   -85.391     0.001    -0.016    -0.003
```

At As1, atom 1 of the table, the tensor's principal values are 31.34, 33.38 and -64.72 V/Å². As 1 V/Å² is 10²⁰ V/m², Vzz = -6.472×10²¹ V/m², and η = |3.134 − (3.338)|/6.472 = 0.03. Its coupling is C_Q = eQVzz/h = 0.02418 × (311) × (-6.472) = -48.671 MHz.

| Site | Atoms | Vzz (10²¹ V/m²) | η |
| --- | --- | --- | --- |
| As1 | 2 | -6.472 ± 2.067 | 0.03 ± 0.01 |

| Site | Nucleus | C_Q (MHz) | Lines with no applied or hyperfine field (MHz) |
| --- | --- | --- | --- |
| As1 | ⁷⁵As | -48.7 ± 15.5 | 24.3 |

## Po, a competing phase

Within 0.02 Å its space group is P3221, and its cell of 3 atoms has these vectors in Å, which fix x, y and z: a₁ = (3.9586, -2.2830, 0.0074); a₂ = (3.9586, 2.2830, 0.0074); a₃ = (-0.0064, 0.0000, 6.2447). Each atom's number in VASP's tables for this cell (a supercell has its own), its site and its fractional coordinates are:

```
  1 Po1   0.00003 0.71466 0.66682
  2 Po1   0.28534 0.99997 0.33318
  3 Po1   0.71469 0.28531 0.00000
```

| Site | Atoms in the cell | Neighbours (within 1.2 times either atom's nearest, as they are or scaled by covalent radii, with no atom but hydrogen between; a cation among anions lists only those) |
| --- | --- | --- |
| Po1 | 3 | 2 Po at 3.07 Å; 4 Po at 3.53 Å |

The main run is in r²SCAN, on a 11×11×7 mesh of k-points. Its settings, its last cycles and its gradients are:

```
ENCUT = 600
LASPH = True
EDIFF = 6e-07
ISMEAR = 0
SIGMA = 0.1
METAGGA = R2SCAN
LEFG = True

       N       E                     dE             d eps       ncg     rms          rms(c)
DAV:   6    -0.178122391932E+03   -0.18922E-05   -0.14467E-06 16160   0.361E-02    0.247E-03
DAV:   7    -0.178122392968E+03   -0.10363E-05   -0.58931E-07 11864   0.189E-02    0.422E-04
DAV:   8    -0.178122393063E+03   -0.95002E-07   -0.24093E-07  9672   0.165E-02
   1 F= -.17812239E+03 E0= -.17812239E+03  d E =-.739165E-05

Electric field gradients (V/A^2)
---------------------------------------------------------------------
 ion       V_xx      V_yy      V_zz      V_xy      V_xz      V_yz
---------------------------------------------------------------------
   1     101.371  -423.489   322.117   450.535  -310.130   537.327
   2     101.371  -423.489   322.117  -450.535  -310.130  -537.327
   3    -683.120   359.485   323.635     0.000   620.056     0.000
```

For an error bar it is repeated in LAK, on a 11×11×7 mesh of k-points. Its settings, its last cycles and its gradients are:

```
ENCUT = 600
LASPH = True
EDIFF = 6e-07
ISMEAR = 0
SIGMA = 0.1
METAGGA = LAK
LEFG = True

       N       E                     dE             d eps       ncg     rms          rms(c)
DAV:   7     0.163333461281E+03   -0.18969E-04   -0.42670E-05 15212   0.518E-02    0.241E-03
DAV:   8     0.163333460543E+03   -0.73812E-06   -0.28745E-06 18336   0.280E-02    0.140E-03
DAV:   9     0.163333460626E+03    0.82718E-07   -0.83659E-07  9736   0.184E-02
   1 F= 0.16333346E+03 E0= 0.16333348E+03  d E =-.389849E-04

Electric field gradients (V/A^2)
---------------------------------------------------------------------
 ion       V_xx      V_yy      V_zz      V_xy      V_xz      V_yz
---------------------------------------------------------------------
   1      89.122  -360.833   271.711   386.419  -269.659   467.439
   2      89.122  -360.833   271.711  -386.419  -269.659  -467.439
   3    -583.337   310.244   273.093     0.000   539.079     0.000
```

At Po1, atom 1 of the table, the tensor's principal values are 360.05, 618.36 and -978.41 V/Å². As 1 V/Å² is 10²⁰ V/m², Vzz = -97.841×10²¹ V/m², and η = |36.005 − (61.836)|/97.841 = 0.26.

| Site | Atoms | Vzz (10²¹ V/m²) | η |
| --- | --- | --- | --- |
| Po1 | 3 | -97.841 ± 13.454 | 0.26 ± <0.01 |

## Pictures

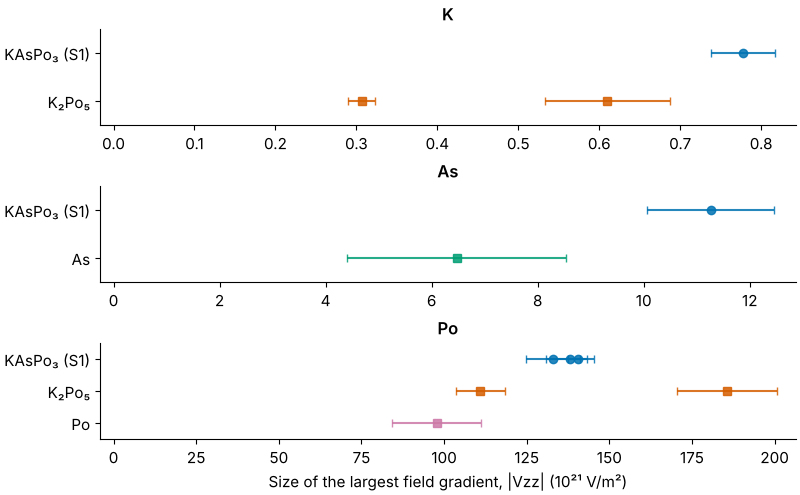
The size of the largest principal field gradient, |Vzz|, at each site of KAsPo3 (S1), as circles, and of its competing phases, as squares, in VASP's r²SCAN. A bar is the change to LAK. Each element has its own scale.

## Wall times

Each is the whole time from the start to the converged result. Like runs can differ several times over from one machine to another.

```
VASP, r²SCAN, field gradients, KAsPo3 (S1), 10 atoms, 600 eV, 7×7×5 k-points: 9.1 min on 16 virtual CPU cores (AMD EPYC)
VASP, LAK, field gradients, KAsPo3 (S1), 10 atoms, 600 eV, 7×7×5 k-points: 11.3 min on 16 virtual CPU cores (AMD EPYC)
VASP, r²SCAN, field gradients, K2Po5, 14 atoms, 600 eV, 6×6×4 k-points: 8.1 min on 16 virtual CPU cores (AMD EPYC)
VASP, LAK, field gradients, K2Po5, 14 atoms, 600 eV, 6×6×4 k-points: 16.5 min on 16 virtual CPU cores (AMD EPYC)
VASP, r²SCAN, field gradients, As, 2 atoms, 600 eV, 13×15×12 k-points: 1.5 min on 16 virtual CPU cores (AMD EPYC)
VASP, LAK, field gradients, As, 2 atoms, 600 eV, 13×15×12 k-points: 2.0 min on 16 virtual CPU cores (AMD EPYC)
VASP, r²SCAN, field gradients, Po, 3 atoms, 600 eV, 11×11×7 k-points: 1.4 min on 16 virtual CPU cores (AMD EPYC)
VASP, LAK, field gradients, Po, 3 atoms, 600 eV, 11×11×7 k-points: 2.1 min on 16 virtual CPU cores (Intel(R) Xeon(R) Processor)
```

## Warnings and later runs

These are from the report's output for this calculation, and apply here too.

Warning: VASP freezes the atoms' inner shells, so their response is missing from its field gradients, and from their ±. In tests with a second program, our DFT code, freezing them usually left the gradients too small at As and Po, often by more than such a ±. Any quadrupole coupling, splitting or resonance there would share that error.

Further known sources of error: the PAW files or their frozen cores.
